# Photoelasticity: Na13Li5Cu4Ag2Cl24, polymorph F3

The nominal charges in Na13Li5Cu4Ag2Cl24 are Na +1, Li +1, Cu +1, Ag +1 and Cl -1.

The state of this polymorph that was run is F3-3.

The modes are from r²SCAN+rVV10, and the response to a field from r²SCAN, in our DFT code.

A strain changes the refractive indices. The photoelastic tensor p is the slope of the inverse of ε∞ against the strain.

The relaxed cell was strained in each of the six ways, in both senses, with the atoms held at their fractional places. The stress in GPa, positive in tension, and the forces in eV/Å are from r²SCAN+rVV10 on a mesh of 3×3×3 k-points. ε∞ is from r²SCAN on a mesh of 2×2×2. Shears are engineering strains, and tensors are listed as xx, yy, zz, yz, xz and xy. Our DFT code returned:

```
strain xx +1%
stress 0.5588 0.2589 0.2734 -0.0028 0.0036 0.0044
ε∞ 2.913401 2.884787 2.895571 0.001397 0.002363 0.017742
Li1 0.00082 0.00017 -0.00511
Li2 0.00122 0.00433 -0.00268
Li3 -0.00111 -0.00532 -0.00094
Li4 0.00271 -0.00300 -0.00807
Li5 -0.00357 -0.00398 0.00076
Na1 0.00195 -0.00050 0.00181
Na2 -0.00976 -0.00428 -0.00139
Na3 -0.00072 0.00107 0.00281
Na4 0.01150 0.00055 -0.00354
Na5 -0.00194 0.00269 0.00074
Na6 -0.00069 0.00118 -0.00072
Na7 0.00287 -0.00032 0.00279
Na8 0.00508 0.00048 -0.00334
Na9 0.00207 0.00030 0.00235
Na10 0.00060 0.00331 -0.00236
Na11 -0.00508 -0.00315 0.00074
Na12 -0.00237 0.00214 -0.00154
Na13 0.00216 0.00030 0.00167
Cl1 -0.03445 -0.01788 -0.02326
Cl2 -0.00227 -0.00687 0.00189
Cl3 -0.01369 0.01495 -0.00158
Cl4 0.02300 0.01984 -0.03198
Cl5 -0.00810 0.00506 -0.01009
Cl6 0.01367 0.02693 -0.00459
Cl7 0.02034 -0.01974 -0.00796
Cl8 -0.00081 0.00315 -0.00137
Cl9 -0.00158 -0.00261 0.00370
Cl10 -0.00238 0.00806 -0.01363
Cl11 -0.01911 0.03248 -0.00486
Cl12 -0.00290 0.00810 0.00424
Cl13 0.00650 -0.00443 0.02443
Cl14 0.00145 0.00210 0.00166
Cl15 0.02515 0.00053 0.03792
Cl16 0.00025 0.00157 0.00231
Cl17 0.00538 -0.00441 0.00707
Cl18 -0.00222 -0.00821 -0.00005
Cl19 -0.03194 0.00235 -0.02362
Cl20 -0.03494 -0.03582 0.02797
Cl21 0.02889 -0.02347 -0.01534
Cl22 -0.00402 -0.00888 0.02281
Cl23 0.01619 0.00158 0.01736
Cl24 0.00634 0.00084 0.01224
Cu1 0.00760 0.00405 -0.00604
Cu2 0.00434 0.00068 0.00643
Cu3 0.00057 0.00296 -0.00210
Cu4 0.00198 0.00251 0.00449
Ag1 -0.00741 -0.00666 -0.01144
Ag2 -0.00156 0.00527 -0.00062

strain xx -1%
stress -0.5870 -0.2853 -0.3016 0.0041 -0.0028 -0.0053
ε∞ 2.929004 2.912838 2.924155 0.000931 0.002922 0.017459
Li1 -0.00155 -0.00035 0.00687
Li2 -0.00206 -0.00407 0.00169
Li3 0.00141 0.00588 0.00044
Li4 -0.00312 0.00546 0.00706
Li5 0.00265 0.00671 -0.00116
Na1 -0.00240 -0.00009 -0.00172
Na2 0.01097 0.00243 0.00076
Na3 0.00052 0.00001 -0.00255
Na4 -0.01136 -0.00023 0.00281
Na5 0.00192 -0.00290 -0.00166
Na6 0.00153 -0.00169 0.00108
Na7 -0.00177 0.00316 -0.00440
Na8 -0.00599 0.00045 0.00232
Na9 -0.00119 0.00057 -0.00065
Na10 0.00000 -0.00379 0.00219
Na11 0.00571 0.00310 -0.00088
Na12 0.00170 -0.00131 0.00069
Na13 -0.00277 -0.00021 -0.00126
Cl1 0.03376 0.01997 0.02565
Cl2 0.00228 0.00693 -0.00103
Cl3 0.01285 -0.01560 0.00151
Cl4 -0.02441 -0.02186 0.03598
Cl5 0.00472 -0.00464 0.01113
Cl6 -0.01472 -0.02913 0.00584
Cl7 -0.02344 0.01935 0.00815
Cl8 -0.00001 -0.00331 0.00191
Cl9 0.00558 -0.00073 -0.00163
Cl10 0.00243 -0.00738 0.01395
Cl11 0.01890 -0.03564 0.00417
Cl12 0.00268 -0.00732 -0.00462
Cl13 -0.00864 0.00314 -0.02555
Cl14 -0.00090 -0.00262 -0.00353
Cl15 -0.02587 -0.00333 -0.04334
Cl16 -0.00028 -0.00302 -0.00315
Cl17 -0.00360 0.00556 -0.00598
Cl18 0.00040 0.00717 0.00174
Cl19 0.03523 -0.00254 0.02747
Cl20 0.03690 0.03993 -0.03082
Cl21 -0.03052 0.02662 0.01721
Cl22 0.00313 0.01041 -0.02153
Cl23 -0.01515 -0.00234 -0.01741
Cl24 -0.00455 -0.00038 -0.01229
Cu1 -0.00707 -0.00437 0.00623
Cu2 -0.00491 -0.00103 -0.01164
Cu3 -0.00233 -0.00490 -0.00053
Cu4 0.00189 -0.00431 -0.00146
Ag1 0.00951 0.00797 0.01316
Ag2 0.00196 -0.00574 -0.00127

strain yy +1%
stress 0.2586 0.5701 0.2239 0.0001 -0.0224 -0.0381
ε∞ 2.906292 2.888839 2.896000 0.001033 0.003641 0.018601
Li1 0.00721 -0.00109 -0.00553
Li2 -0.00303 0.00387 0.00112
Li3 -0.00076 -0.00436 0.00125
Li4 0.00043 -0.00112 -0.00066
Li5 0.00644 -0.01483 0.00028
Na1 -0.00413 0.00126 0.00204
Na2 -0.00170 -0.00619 -0.00142
Na3 -0.00297 0.00439 0.00385
Na4 -0.00150 0.00018 -0.00120
Na5 -0.00322 0.00075 0.00307
Na6 0.00224 0.00465 -0.00225
Na7 0.00627 0.01249 -0.00484
Na8 0.00287 0.00526 -0.00208
Na9 0.00041 0.00350 0.00356
Na10 -0.00203 0.00442 0.00184
Na11 0.00317 -0.00780 0.00185
Na12 -0.00404 -0.00263 -0.00597
Na13 0.00229 -0.00388 0.00079
Cl1 -0.02882 -0.01691 -0.01877
Cl2 -0.01117 0.00224 0.00906
Cl3 -0.01102 0.00298 -0.00048
Cl4 0.02553 0.02212 -0.02677
Cl5 -0.00398 0.00455 0.01089
Cl6 0.01569 0.03617 -0.00995
Cl7 0.01085 -0.02524 0.00287
Cl8 -0.00068 -0.00067 0.00194
Cl9 0.00185 -0.00140 -0.00466
Cl10 -0.00389 -0.01091 -0.01386
Cl11 -0.03929 0.06070 -0.00418
Cl12 -0.01338 -0.01721 0.01395
Cl13 -0.00683 0.01503 0.01384
Cl14 -0.00436 -0.00257 0.00298
Cl15 0.00091 0.00105 0.00325
Cl16 -0.00198 0.00217 -0.00081
Cl17 0.00578 0.00554 0.00651
Cl18 0.00216 0.00034 -0.00292
Cl19 -0.00998 -0.00506 -0.00599
Cl20 -0.02703 -0.03223 0.02278
Cl21 0.03419 -0.03456 -0.02702
Cl22 0.00059 0.00755 0.00079
Cl23 0.00755 0.00477 0.01052
Cl24 0.01793 -0.00255 0.01120
Cu1 0.00749 0.00025 -0.00568
Cu2 -0.01853 0.00135 0.00771
Cu3 0.00984 -0.00608 -0.00569
Cu4 0.01651 0.00710 0.02023
Ag1 0.01311 -0.01305 -0.00679
Ag2 0.00303 -0.00433 -0.00068

strain yy -1%
stress -0.2857 -0.6152 -0.2442 0.0026 0.0300 0.0506
ε∞ 2.936024 2.908675 2.923659 0.001295 0.001621 0.016666
Li1 -0.00876 0.00177 0.00671
Li2 0.00219 -0.00374 -0.00219
Li3 0.00075 0.00486 -0.00208
Li4 -0.00016 0.00213 -0.00083
Li5 -0.00751 0.01746 -0.00046
Na1 0.00441 -0.00194 -0.00223
Na2 0.00195 0.00558 0.00076
Na3 0.00333 -0.00400 -0.00374
Na4 0.00264 -0.00077 -0.00002
Na5 0.00332 -0.00018 -0.00369
Na6 -0.00175 -0.00582 0.00297
Na7 -0.00502 -0.01126 0.00393
Na8 -0.00278 -0.00533 0.00105
Na9 0.00089 -0.00288 -0.00245
Na10 0.00260 -0.00512 -0.00223
Na11 -0.00401 0.00862 -0.00202
Na12 0.00317 0.00414 0.00597
Na13 -0.00259 0.00454 -0.00072
Cl1 0.02906 0.01682 0.01983
Cl2 0.01197 -0.00238 -0.00883
Cl3 0.00989 -0.00318 -0.00026
Cl4 -0.02861 -0.02246 0.03072
Cl5 0.00108 -0.00298 -0.01124
Cl6 -0.01937 -0.03899 0.01231
Cl7 -0.01167 0.02362 -0.00351
Cl8 0.00004 0.00068 -0.00168
Cl9 0.00101 -0.00067 0.00785
Cl10 0.00384 0.01223 0.01358
Cl11 0.04402 -0.06799 0.00363
Cl12 0.01444 0.01917 -0.01532
Cl13 0.00755 -0.01762 -0.01383
Cl14 0.00514 0.00210 -0.00517
Cl15 -0.00152 -0.00345 -0.00658
Cl16 0.00198 -0.00384 0.00000
Cl17 -0.00412 -0.00431 -0.00478
Cl18 -0.00430 -0.00201 0.00505
Cl19 0.00941 0.00580 0.00799
Cl20 0.03004 0.03420 -0.02510
Cl21 -0.03946 0.03832 0.03116
Cl22 -0.00040 -0.00863 0.00123
Cl23 -0.00542 -0.00617 -0.00957
Cl24 -0.01682 0.00340 -0.01053
Cu1 -0.00718 0.00054 0.00616
Cu2 0.02191 -0.00042 -0.01279
Cu3 -0.01399 0.00649 0.00116
Cu4 -0.01394 -0.00814 -0.01723
Ag1 -0.01337 0.01574 0.00809
Ag2 -0.00389 0.00608 -0.00108

strain zz +1%
stress 0.2734 0.2247 0.5660 -0.0032 0.0219 0.0475
ε∞ 2.905849 2.885207 2.900135 0.001079 0.001799 0.016219
Li1 -0.00675 -0.00180 -0.01740
Li2 0.00245 0.00014 -0.00068
Li3 -0.00216 -0.00098 -0.00490
Li4 -0.00290 -0.00187 -0.01513
Li5 -0.01019 -0.00596 0.00133
Na1 0.00214 -0.00187 0.00290
Na2 0.00046 -0.00206 -0.00197
Na3 -0.00114 0.00158 0.00143
Na4 0.00292 -0.00086 -0.00418
Na5 -0.00390 0.00006 -0.00189
Na6 -0.00112 0.00248 -0.00441
Na7 0.00187 0.00529 0.00023
Na8 -0.00346 -0.00117 -0.00416
Na9 0.00140 0.00169 0.00452
Na10 -0.00110 -0.00173 0.01199
Na11 -0.00192 -0.00062 0.00662
Na12 0.00542 -0.00089 -0.00378
Na13 -0.00194 -0.00338 0.00423
Cl1 -0.03514 -0.01157 -0.03041
Cl2 -0.00799 -0.01099 0.00663
Cl3 -0.00702 0.00775 0.00450
Cl4 0.02755 0.02654 -0.06097
Cl5 -0.00155 0.00424 0.00218
Cl6 0.00449 0.00596 0.00649
Cl7 0.00009 -0.02341 -0.01909
Cl8 -0.00173 -0.00013 -0.00156
Cl9 0.00765 0.00073 0.02213
Cl10 0.00291 0.00879 -0.02020
Cl11 0.00154 0.00331 0.00086
Cl12 -0.00300 0.01867 -0.02104
Cl13 0.00984 -0.00857 0.01704
Cl14 0.00508 0.00316 -0.00201
Cl15 0.04487 0.00495 0.06347
Cl16 0.00159 -0.00044 0.00482
Cl17 0.00305 0.00968 0.00325
Cl18 -0.00308 -0.00063 0.00296
Cl19 -0.02252 0.01334 -0.02519
Cl20 -0.03161 -0.02730 0.02851
Cl21 0.01721 -0.01615 -0.01249
Cl22 -0.00137 -0.01525 0.04760
Cl23 0.01352 0.00239 0.00615
Cl24 0.00424 0.00506 0.00332
Cu1 -0.00920 -0.01096 0.01247
Cu2 0.01936 0.00998 0.00111
Cu3 -0.01117 0.01224 -0.00355
Cu4 -0.01174 -0.00538 -0.01374
Ag1 0.00097 0.00004 0.00367
Ag2 0.00312 0.00590 -0.00168

strain zz -1%
stress -0.3016 -0.2433 -0.6118 0.0062 -0.0285 -0.0586
ε∞ 2.936501 2.912375 2.919476 0.001248 0.003436 0.019003
Li1 0.00599 0.00179 0.01900
Li2 -0.00367 0.00003 -0.00059
Li3 0.00283 0.00135 0.00444
Li4 0.00394 0.00429 0.01478
Li5 0.01039 0.00852 -0.00082
Na1 -0.00217 0.00152 -0.00309
Na2 -0.00007 0.00011 0.00092
Na3 0.00096 -0.00089 -0.00085
Na4 -0.00177 0.00108 0.00423
Na5 0.00429 0.00017 0.00195
Na6 0.00173 -0.00356 0.00518
Na7 -0.00035 -0.00284 -0.00154
Na8 0.00388 0.00241 0.00324
Na9 -0.00083 -0.00096 -0.00321
Na10 0.00161 0.00159 -0.01384
Na11 0.00157 0.00046 -0.00767
Na12 -0.00628 0.00220 0.00341
Na13 0.00184 0.00413 -0.00453
Cl1 0.03652 0.01388 0.03261
Cl2 0.00852 0.01103 -0.00648
Cl3 0.00530 -0.00779 -0.00565
Cl4 -0.03128 -0.02958 0.06604
Cl5 -0.00197 -0.00316 -0.00155
Cl6 -0.00629 -0.00688 -0.00708
Cl7 0.00087 0.02302 0.02047
Cl8 0.00101 0.00015 0.00192
Cl9 -0.00596 -0.00384 -0.02146
Cl10 -0.00293 -0.00849 0.02156
Cl11 -0.00183 -0.00496 -0.00176
Cl12 0.00221 -0.01856 0.02298
Cl13 -0.01155 0.00839 -0.01675
Cl14 -0.00477 -0.00404 0.00037
Cl15 -0.05071 -0.00859 -0.07229
Cl16 -0.00164 -0.00109 -0.00591
Cl17 -0.00170 -0.00911 -0.00057
Cl18 0.00114 -0.00074 -0.00114
Cl19 0.02356 -0.01486 0.02717
Cl20 0.03513 0.03079 -0.02969
Cl21 -0.01925 0.01759 0.01331
Cl22 0.00358 0.01718 -0.04995
Cl23 -0.01212 -0.00369 -0.00526
Cl24 -0.00307 -0.00451 -0.00280
Cu1 0.01168 0.01293 -0.01387
Cu2 -0.02346 -0.01068 -0.00212
Cu3 0.01013 -0.01408 0.00150
Cu4 0.01900 0.00327 0.02006
Ag1 -0.00046 0.00042 -0.00461
Ag2 -0.00353 -0.00541 -0.00004

strain yz +2%
stress -0.0197 -0.0190 -0.0235 0.3748 0.1021 -0.0675
ε∞ 2.921490 2.898421 2.909208 0.003839 -0.000172 0.020014
Li1 -0.02169 -0.01465 0.00123
Li2 0.00427 0.00001 0.00619
Li3 0.00236 0.00060 -0.00799
Li4 -0.01569 0.00053 -0.00222
Li5 0.01489 0.00195 -0.01608
Na1 0.00026 0.00633 -0.00040
Na2 -0.00754 -0.00615 0.00135
Na3 -0.00388 0.00568 0.00234
Na4 0.00925 0.00251 -0.00516
Na5 0.00275 0.00865 -0.00348
Na6 0.00211 -0.00503 0.00506
Na7 0.00703 -0.00931 0.00503
Na8 0.00301 -0.00248 -0.00760
Na9 0.00442 0.00739 0.00483
Na10 -0.00477 0.00177 -0.00353
Na11 -0.00454 0.00120 0.00065
Na12 -0.00124 -0.01061 -0.00533
Na13 -0.00564 0.00022 -0.00844
Cl1 -0.04065 -0.02575 -0.04923
Cl2 -0.00444 -0.00054 0.00130
Cl3 -0.01052 0.00735 -0.00546
Cl4 -0.04986 -0.04348 0.04913
Cl5 -0.01404 0.03441 0.01826
Cl6 -0.02646 -0.02512 0.01617
Cl7 -0.02203 0.01603 -0.02835
Cl8 -0.00362 0.00040 -0.00090
Cl9 0.00560 -0.00828 0.00335
Cl10 0.00433 0.01438 0.00441
Cl11 0.01963 -0.01956 0.00179
Cl12 0.00578 0.01183 0.00349
Cl13 -0.00334 -0.01097 -0.00068
Cl14 0.00346 0.01033 0.00901
Cl15 -0.00400 -0.00168 0.00102
Cl16 0.00082 0.00327 0.00398
Cl17 0.00265 0.02044 0.03141
Cl18 0.00320 -0.00694 -0.00328
Cl19 0.02214 -0.00723 0.02154
Cl20 0.04714 0.03921 -0.04561
Cl21 0.03959 -0.04526 -0.03313
Cl22 0.01690 0.00745 -0.01242
Cl23 0.01211 -0.00281 0.01119
Cl24 0.00368 -0.00718 -0.00270
Cu1 0.00400 -0.00575 -0.01442
Cu2 0.00148 0.00318 -0.00853
Cu3 -0.04515 0.03812 0.01177
Cu4 0.04134 0.01746 0.03281
Ag1 0.02292 -0.00248 0.01446
Ag2 -0.01803 0.00056 0.00317

strain yz -2%
stress -0.0055 -0.0143 -0.0049 -0.3805 -0.0947 0.0572
ε∞ 2.920898 2.899318 2.910569 -0.001491 0.005526 0.015061
Li1 0.02052 0.01398 0.00123
Li2 -0.00556 -0.00017 -0.00693
Li3 -0.00165 -0.00035 0.00675
Li4 0.01655 0.00105 0.00240
Li5 -0.01506 0.00123 0.01505
Na1 0.00022 -0.00629 -0.00038
Na2 0.00828 0.00401 -0.00114
Na3 0.00406 -0.00517 -0.00164
Na4 -0.00830 -0.00118 0.00360
Na5 -0.00250 -0.00887 0.00290
Na6 -0.00252 0.00360 -0.00389
Na7 -0.00670 0.01064 -0.00588
Na8 -0.00347 0.00338 0.00639
Na9 -0.00326 -0.00646 -0.00426
Na10 0.00567 -0.00215 0.00254
Na11 0.00487 -0.00158 -0.00134
Na12 0.00042 0.01203 0.00564
Na13 0.00623 0.00099 0.00811
Cl1 0.04542 0.02916 0.05313
Cl2 0.00417 -0.00039 0.00030
Cl3 0.00932 -0.00767 0.00650
Cl4 0.04337 0.03836 -0.04138
Cl5 0.01119 -0.03505 -0.01874
Cl6 0.02464 0.02224 -0.01528
Cl7 0.02408 -0.01666 0.02992
Cl8 0.00285 -0.00072 0.00214
Cl9 -0.00296 0.00427 -0.00088
Cl10 -0.00423 -0.01176 -0.00400
Cl11 -0.01918 0.01996 -0.00387
Cl12 -0.00538 -0.00963 -0.00377
Cl13 0.00274 0.01001 0.00067
Cl14 -0.00282 -0.01005 -0.01038
Cl15 0.00244 -0.00150 -0.00239
Cl16 -0.00093 -0.00436 -0.00456
Cl17 -0.00242 -0.02163 -0.03131
Cl18 -0.00523 0.00523 0.00422
Cl19 -0.02401 0.00675 -0.01959
Cl20 -0.04116 -0.03335 0.04055
Cl21 -0.04423 0.05016 0.03591
Cl22 -0.01711 -0.00618 0.01408
Cl23 -0.01116 0.00272 -0.01173
Cl24 -0.00176 0.00797 0.00186
Cu1 -0.00303 0.00780 0.01424
Cu2 -0.00059 -0.00361 0.00385
Cu3 0.04608 -0.04427 -0.01415
Cu4 -0.04119 -0.02069 -0.03391
Ag1 -0.02447 0.00473 -0.01597
Ag2 0.01779 -0.00050 -0.00463

strain xz +2%
stress -0.0232 -0.0654 0.0238 0.0996 0.4556 -0.0080
ε∞ 2.919921 2.901860 2.907672 -0.001021 0.002788 0.017732
Li1 -0.02009 -0.01450 -0.00734
Li2 -0.00094 -0.00507 0.00090
Li3 -0.00076 0.00211 -0.01272
Li4 -0.01470 -0.01139 -0.00585
Li5 0.00208 0.01375 -0.01932
Na1 0.00016 0.00407 0.00236
Na2 -0.00587 -0.00963 0.00423
Na3 0.00296 -0.00142 -0.00125
Na4 -0.00046 0.01042 0.00073
Na5 0.00831 0.00044 -0.00219
Na6 -0.00114 -0.00004 -0.00025
Na7 0.00339 0.00550 -0.00320
Na8 -0.00297 0.00509 -0.01397
Na9 0.00706 -0.00350 0.00553
Na10 -0.00244 -0.00621 -0.00058
Na11 0.00161 -0.00569 0.00193
Na12 0.00075 0.00052 0.00490
Na13 -0.00372 -0.00041 -0.00680
Cl1 -0.03594 -0.02290 -0.04843
Cl2 -0.01782 0.00036 0.00927
Cl3 -0.01529 0.01007 0.00776
Cl4 -0.05903 -0.04993 0.05450
Cl5 -0.02416 0.00612 0.00017
Cl6 0.00388 -0.01195 0.00905
Cl7 -0.02386 0.00296 -0.01042
Cl8 -0.00363 0.00284 -0.00437
Cl9 0.01177 0.00392 0.01372
Cl10 0.02375 0.00512 -0.00967
Cl11 -0.00965 0.01866 -0.00006
Cl12 0.01773 0.01832 -0.01387
Cl13 -0.00208 -0.00586 0.00668
Cl14 0.00650 0.00508 0.00757
Cl15 0.06170 -0.00048 0.06712
Cl16 0.00222 0.00293 0.00250
Cl17 0.02495 0.00022 0.02118
Cl18 -0.00365 -0.00422 0.00028
Cl19 -0.03053 0.00797 -0.00760
Cl20 0.04679 0.04668 -0.05505
Cl21 -0.01169 0.04180 0.00826
Cl22 0.03400 0.00947 -0.01852
Cl23 0.02034 0.00321 0.01785
Cl24 -0.00387 -0.00100 -0.00467
Cu1 0.00085 -0.00226 -0.01689
Cu2 0.01540 -0.02006 0.02360
Cu3 0.01130 -0.05374 -0.00609
Cu4 -0.00055 -0.00392 -0.01073
Ag1 -0.01281 0.01191 0.00805
Ag2 0.00019 -0.00538 0.00172

strain xz -2%
stress -0.0361 0.0390 -0.0773 -0.0976 -0.4617 -0.0048
ε∞ 2.920931 2.895615 2.910728 0.003427 0.002342 0.017340
Li1 0.02002 0.01442 0.01123
Li2 -0.00046 0.00492 -0.00145
Li3 0.00217 -0.00118 0.01269
Li4 0.01578 0.01368 0.00686
Li5 -0.00124 -0.01044 0.01945
Na1 -0.00101 -0.00447 -0.00277
Na2 0.00739 0.00818 -0.00397
Na3 -0.00247 0.00196 0.00159
Na4 -0.00006 -0.01088 -0.00107
Na5 -0.00820 -0.00038 0.00144
Na6 0.00236 -0.00081 0.00122
Na7 -0.00181 -0.00302 0.00068
Na8 0.00262 -0.00388 0.01325
Na9 -0.00640 0.00398 -0.00386
Na10 0.00343 0.00632 -0.00124
Na11 -0.00152 0.00534 -0.00283
Na12 -0.00257 0.00118 -0.00615
Na13 0.00373 0.00115 0.00641
Cl1 0.04169 0.02688 0.05434
Cl2 0.01689 0.00012 -0.00810
Cl3 0.01441 -0.01077 -0.00901
Cl4 0.05233 0.04384 -0.04376
Cl5 0.02074 -0.00498 0.00176
Cl6 -0.00471 0.01082 -0.00766
Cl7 0.02472 -0.00320 0.01299
Cl8 0.00323 -0.00269 0.00463
Cl9 -0.01031 -0.00675 -0.01262
Cl10 -0.02329 -0.00443 0.00905
Cl11 0.00930 -0.02158 -0.00133
Cl12 -0.01678 -0.01746 0.01358
Cl13 -0.00195 0.00490 -0.00886
Cl14 -0.00675 -0.00588 -0.01008
Cl15 -0.07030 -0.00450 -0.08016
Cl16 -0.00295 -0.00421 -0.00425
Cl17 -0.02578 -0.00050 -0.02158
Cl18 0.00175 0.00250 0.00167
Cl19 0.03608 -0.01034 0.01239
Cl20 -0.04057 -0.03983 0.04975
Cl21 0.00873 -0.03754 -0.00647
Cl22 -0.03231 -0.00762 0.01542
Cl23 -0.02058 -0.00438 -0.01998
Cl24 0.00600 0.00175 0.00558
Cu1 0.00046 0.00289 0.01528
Cu2 -0.02280 0.02130 -0.02705
Cu3 -0.01126 0.04993 0.00544
Cu4 0.00715 0.00097 0.01684
Ag1 0.01574 -0.01008 -0.00642
Ag2 -0.00061 0.00476 -0.00292

strain xy +2%
stress -0.0189 -0.1144 0.0919 -0.0614 0.0023 0.4508
ε∞ 2.920831 2.899567 2.907212 0.003202 0.002975 0.018724
Li1 0.00021 0.01289 -0.01840
Li2 0.00637 -0.00016 -0.00470
Li3 -0.00944 0.00323 0.00201
Li4 -0.01073 -0.00228 -0.01993
Li5 -0.01891 0.00996 0.00581
Na1 0.00141 -0.00708 0.00338
Na2 -0.00046 0.00225 -0.00913
Na3 0.00341 -0.00583 0.00445
Na4 -0.00375 -0.00225 0.00704
Na5 0.00602 -0.00553 -0.00068
Na6 0.00030 0.00461 0.00075
Na7 -0.00342 0.00824 0.00784
Na8 -0.00265 -0.00081 0.00190
Na9 0.00197 0.00130 0.00248
Na10 0.00443 -0.00310 -0.00446
Na11 -0.00189 0.01150 -0.00300
Na12 0.00629 -0.00573 0.00250
Na13 -0.00052 0.00082 -0.00345
Cl1 -0.04934 -0.03172 -0.03369
Cl2 -0.00168 -0.01708 0.00834
Cl3 0.01323 -0.01151 0.00015
Cl4 0.02969 0.03594 -0.03727
Cl5 0.02273 -0.01688 -0.00525
Cl6 0.03110 0.01795 -0.01866
Cl7 -0.02053 -0.00155 -0.01695
Cl8 0.00278 -0.00325 -0.00099
Cl9 0.00196 0.00782 0.01255
Cl10 0.01220 0.01547 -0.00467
Cl11 0.06305 -0.07058 0.01028
Cl12 0.01076 0.02395 -0.01342
Cl13 0.01592 -0.02470 0.00453
Cl14 0.00829 -0.00634 0.00089
Cl15 -0.00417 -0.00600 -0.01025
Cl16 0.00374 -0.00412 -0.00082
Cl17 -0.00849 0.01222 -0.01124
Cl18 -0.01631 0.00298 0.00180
Cl19 -0.02172 0.00493 0.00181
Cl20 -0.05628 -0.04472 0.04525
Cl21 -0.05002 0.05327 0.02929
Cl22 0.01085 -0.01915 -0.00033
Cl23 -0.00859 -0.01173 -0.00682
Cl24 -0.01075 0.01440 -0.00427
Cu1 0.00891 0.01885 -0.00563
Cu2 0.00894 -0.01510 0.02618
Cu3 -0.00586 0.01030 -0.00105
Cu4 0.02001 0.01399 0.04540
Ag1 -0.00586 0.02385 0.02082
Ag2 0.01680 0.00645 -0.01042

strain xy -2%
stress -0.0382 0.0633 -0.1201 0.0635 0.0055 -0.4413
ε∞ 2.919954 2.896778 2.912201 -0.000839 0.002333 0.016505
Li1 -0.00193 -0.01249 0.02044
Li2 -0.00703 -0.00020 0.00372
Li3 0.00907 -0.00209 -0.00307
Li4 0.00923 0.00432 0.01871
Li5 0.01703 -0.00539 -0.00634
Na1 -0.00101 0.00675 -0.00387
Na2 0.00262 -0.00431 0.00823
Na3 -0.00337 0.00662 -0.00473
Na4 0.00331 0.00377 -0.00814
Na5 -0.00523 0.00532 -0.00064
Na6 -0.00041 -0.00595 0.00013
Na7 0.00357 -0.00681 -0.00826
Na8 0.00177 0.00090 -0.00268
Na9 -0.00130 -0.00012 -0.00150
Na10 -0.00409 0.00154 0.00468
Na11 0.00212 -0.01084 0.00249
Na12 -0.00569 0.00629 -0.00176
Na13 -0.00026 -0.00005 0.00367
Cl1 0.05164 0.03500 0.03676
Cl2 0.00263 0.01569 -0.00924
Cl3 -0.01327 0.00926 -0.00035
Cl4 -0.03384 -0.03914 0.04304
Cl5 -0.02357 0.01593 0.00577
Cl6 -0.03476 -0.02300 0.02094
Cl7 0.01636 0.00229 0.01639
Cl8 -0.00357 0.00276 0.00176
Cl9 0.00206 -0.01005 -0.00984
Cl10 -0.01237 -0.01422 0.00711
Cl11 -0.05631 0.05967 -0.01203
Cl12 -0.01210 -0.02118 0.01408
Cl13 -0.01494 0.02315 -0.00565
Cl14 -0.00708 0.00556 -0.00271
Cl15 0.00358 0.00235 0.00532
Cl16 -0.00327 0.00239 0.00010
Cl17 0.00995 -0.01031 0.01400
Cl18 0.01502 -0.00349 -0.00019
Cl19 0.02141 -0.00518 0.00072
Cl20 0.06272 0.05156 -0.05178
Cl21 0.04232 -0.04532 -0.02517
Cl22 -0.01092 0.01982 0.00220
Cl23 0.00975 0.00983 0.00722
Cl24 0.01026 -0.01256 0.00427
Cu1 -0.01000 -0.02047 0.00667
Cu2 -0.00224 0.01632 -0.03024
Cu3 0.00228 -0.01082 -0.00366
Cu4 -0.01921 -0.01506 -0.04576
Ag1 0.00559 -0.02075 -0.02012
Ag2 -0.01653 -0.00728 0.00929
```

For the strain xx, ε∞ xx has the slope (2.913401 − 2.929004)/0.02 = -0.7802. The slope of the inverse is −ε∞⁻¹ (slope) ε∞⁻¹. Here and for the indices, ε∞ is the unstrained one of the permittivity's run, from a mesh of 2×2×2, whose xx, yy, zz, yz, xz and xy are 2.9267, 2.9049, 2.9158, 0.0026, 0.0029, 0.0176. With the light's pairs xx, yy, zz, yz, xz and xy as rows and the strains as columns, and averaged over the symmetry, p with the atoms held is:

```
 0.091   0.174   0.179  -0.002   0.003  -0.002
 0.166   0.118   0.161   0.003  -0.019  -0.008
 0.168   0.163   0.114   0.004   0.009   0.015
-0.003   0.001   0.001  -0.016   0.013  -0.012
 0.003  -0.012   0.009   0.017  -0.001  -0.002
-0.003  -0.013   0.014  -0.015  -0.001  -0.006
```

The strain's forces shift the atoms by the inverse of the force constants times those forces, and the Raman tensors turn the shifts into a further change of ε∞, 4π/V times their product. That adds:

```
 0.017   0.033   0.014   0.002  -0.008  -0.001
 0.022   0.036   0.024   0.000  -0.009  -0.009
 0.026   0.025   0.030   0.003   0.004   0.003
-0.007  -0.002  -0.008   0.000   0.006  -0.004
-0.007  -0.007   0.001   0.005   0.002   0.002
 0.005  -0.014   0.008  -0.005   0.001   0.007
```

So the whole tensor is:

```
 0.108   0.206   0.193   0.001  -0.005  -0.003
 0.188   0.153   0.185   0.003  -0.028  -0.017
 0.194   0.187   0.144   0.007   0.013   0.018
-0.011   0.000  -0.008  -0.016   0.020  -0.016
-0.004  -0.019   0.010   0.022   0.000   0.000
 0.002  -0.027   0.022  -0.020   0.000   0.001
```

The strain zz was repeated from a mesh of 3×3×3, which returned these values of ε∞ for its two senses:

```
2.909166 2.889210 2.903867 0.002118 0.002077 0.016249
2.939910 2.916505 2.923607 0.002372 0.003724 0.019039
```

Its largest entry is p₁₂ = 0.206. The tests of the frequencies move the ions' part by up to 0.0002, and the Raman tensors' error by up to 0.0068. That repeat moves its column by up to 0.0023. In quadrature, and rounded up, that is ±0.008. The cutoff and the size of the strains weren't tested.

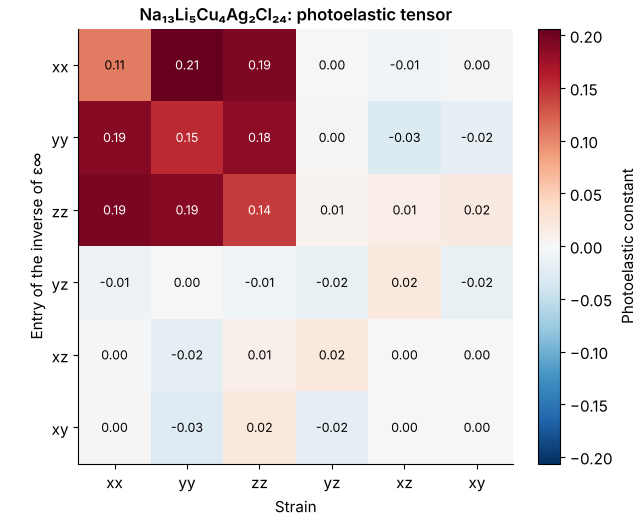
The photoelastic constants of polymorph F3 of Na13Li5Cu4Ag2Cl24, with the atoms free: the change of each entry of the inverse of ε∞ for each strain.

The same stresses and forces give the elastic constants in GPa, with the atoms free:

```
49.4  22.2  21.9  -0.1   0.2  -0.5
22.2  48.7  20.4   0.1  -0.9  -2.9
21.9  20.4  46.7  -0.5   1.2   2.3
-0.1   0.1  -0.5  15.6   3.4  -2.1
 0.2  -0.9   1.2   3.4  18.3  -0.5
-0.5  -2.9   2.3  -2.1  -0.5  17.4
```

Their inverse gives the strains for a pressure of 1 GPa as -1.0024, -1.1028, -1.1857, -0.0568, 0.0438, -0.0611%. Through p, ε∞ then changes by 0.04832, 0.04868 and 0.04870 along x, y and z, and over 2n that is 0.01412, 0.01428 and 0.01426 in the index for each GPa.

Sound bends light in proportion to n⁶p²/ρv³. The density ρ is 2831 kg/m³, and the speed v of a compression along each axis, taken as √(C/ρ) with that axis's own constant, is 4177, 4146 and 4063 m/s. With the light's polarisation as rows and the sound's direction as columns, the figures in 10⁻¹⁵ s³/kg are:

```
1.41  5.29  4.89
4.20  2.86  4.39
4.54  4.31  2.70
```

That leaves out the coupling to shear waves along an axis of low symmetry.

The error bars are numerical, and rounded up. They leave out the functional's own error, which is usually the larger, and all effects of temperature.

```
Our DFT code, r²SCAN+rVV10, the stress and forces of a strained cell: 48 atoms (P1 at rest), 3×3×3 k-points, 500 eV, 18 s (median of 12 runs) on one NVIDIA GB200 GPU
Our DFT code, r²SCAN, ε∞ of a strained cell: 48 atoms (P1 at rest), 2×2×2 k-points, 500 eV, 46 s (median of 12 runs) on one NVIDIA GB200 GPU
Our DFT code, r²SCAN, ε∞ of a strained cell, from a finer mesh: 48 atoms (P1 at rest), 3×3×3 k-points, 500 eV, 94 s (median of 2 runs) on one NVIDIA GB200 GPU
```
